# Ion migration: TiRe6Si2O18, polymorph S1

The nominal charges in TiRe6Si2O18 are Ti +4, Re +4, Si +4 and O -2.

Barriers to a vacancy's hops by the climbing-image nudged elastic band, in a learned interatomic potential that is given the cell's charge. It asks whether any ion moves easily enough to conduct. Only single vacancies are followed. Interstitials, the cost of making a vacancy, its trapping by dopants, grain boundaries and electronic conduction are left out, and the nuclei are classical. No run with vacancies was made. No barrier was checked in DFT.

Polymorph S1 has several orderings. Only S1 was run, and it stands for orderings that have 100% of the weight at 300 K. No run is long enough for the orderings to come to equilibrium, so each keeps the one that it began with unless atoms are seen to move.

## The cell

The hops below are between the numbered atoms of the cell as the potential relaxed it.

Relaxed again in the learned potential, the cell has 27 atoms, with a = 4.622, b = 4.622 and c = 13.810 Å, α = 90.0°, β = 90.0° and γ = 120.0°. Its volume is 9.464 Å³ per atom, 0.6% less than in r²SCAN+rVV10. This is the smallest cell with its shortest edges, and all directions below refer to it.

| Atom | Element | x | y | z |
| --- | --- | --- | --- | --- |
| 1 | O | 0.3268 | 0.3268 | 0.0868 |
| 2 | O | 0.0000 | 0.6923 | 0.7357 |
| 3 | O | 0.6896 | 0.0000 | 0.4125 |
| 4 | O | 0.6896 | 0.6896 | 0.5875 |
| 5 | O | 0.6923 | 0.6923 | 0.2643 |
| 6 | O | 0.6732 | 0.6732 | 0.9132 |
| 7 | O | 0.3077 | 0.3077 | 0.7357 |
| 8 | O | 0.3104 | 0.3104 | 0.4125 |
| 9 | O | 0.3268 | 0.0000 | 0.9132 |
| 10 | O | 0.3104 | 0.0000 | 0.5875 |
| 11 | O | 0.3077 | 0.0000 | 0.2643 |
| 12 | O | 0.0000 | 0.6896 | 0.4125 |
| 13 | O | 0.0000 | 0.6732 | 0.0868 |
| 14 | O | 0.6923 | 0.0000 | 0.7357 |
| 15 | O | 0.6732 | 0.0000 | 0.0868 |
| 16 | O | 0.0000 | 0.3104 | 0.5875 |
| 17 | O | 0.0000 | 0.3268 | 0.9132 |
| 18 | O | 0.0000 | 0.3077 | 0.2643 |
| 19 | Si | 0.0000 | 0.0000 | 0.3384 |
| 20 | Si | 0.0000 | 0.0000 | 0.6616 |
| 21 | Ti | 0.0000 | 0.0000 | 0.0000 |
| 22 | Re | 0.6667 | 0.3333 | 0.5000 |
| 23 | Re | 0.6667 | 0.3333 | 0.8230 |
| 24 | Re | 0.6667 | 0.3333 | 0.1770 |
| 25 | Re | 0.3333 | 0.6667 | 0.8230 |
| 26 | Re | 0.3333 | 0.6667 | 0.5000 |
| 27 | Re | 0.3333 | 0.6667 | 0.1770 |

## Hops of an O vacancy

Taking out one O ion leaves a cell of charge +2, by the nominal charges, and that was given to the potential. The box was 3×3×1 cells, with 243 sites and a width of 12.0 Å. All energies are differences at one charge. In P-31m the cell's 18 O sites are of 3 kinds, with 74 distinct hops of up to 6.5 Å. The shortest, and any others needed to join the sites, were calculated, 15 in all. A longer hop, or a way through another element's sites, can be easier, so the barriers below are upper bounds in that respect.

For each hop both ends were relaxed, and a band of seven images between them was relaxed with its highest image climbing to the saddle, until no nudged force was over 0.03 eV/Å. Each band follows, with the moving ion's fractional coordinates. Energies are measured from the lowest point of all the bands, which is the vacancy's lowest form and can lie between two sites. A band can settle on a ridge or fail to converge, so those that failed, and those within 0.25 eV of the highest crossing, were tried twice more from other starts. The lowest is kept.

Hop 1 takes the ion from the site of atom 18 in cell [0 0 0] to that of atom 11. At the highest image its neighbours are Si at 1.68, Re at 2.12, Re at 2.16, O at 2.35, O at 2.38, O at 2.39 Å. The tries that converged had saddles at 1.481, 1.481 and 1.481 eV.

| Path (Å) | x | y | z | Energy (eV) |
| --- | --- | --- | --- | --- |
| 0.00 | 0.008 | 0.298 | 0.264 | 0.179 |
| 0.30 | 0.035 | 0.270 | 0.256 | 0.350 |
| 0.62 | 0.081 | 0.246 | 0.251 | 0.914 |
| 0.95 | 0.134 | 0.225 | 0.249 | 1.378 |
| 1.29 | 0.187 | 0.199 | 0.248 | 1.481 |
| 1.63 | 0.218 | 0.151 | 0.249 | 1.435 |
| 1.98 | 0.240 | 0.094 | 0.251 | 1.061 |
| 2.32 | 0.266 | 0.041 | 0.255 | 0.411 |
| 2.67 | 0.297 | 0.008 | 0.264 | 0.180 |

Hop 2 takes the ion from the site of atom 8 in cell [1 0 0] to that of atom 3. At the highest image its neighbours are Si at 1.67, Re at 2.14, Re at 2.15, O at 2.36, O at 2.38, O at 2.38 Å. The tries that converged had saddles at 1.888, 1.888 and 1.877 eV.

| Path (Å) | x | y | z | Energy (eV) |
| --- | --- | --- | --- | --- |
| 0.00 | 1.297 | 0.302 | 0.413 | 0.311 |
| 0.33 | 1.237 | 0.272 | 0.420 | 0.535 |
| 0.66 | 1.161 | 0.246 | 0.425 | 1.263 |
| 1.00 | 1.083 | 0.224 | 0.426 | 1.838 |
| 1.34 | 1.003 | 0.197 | 0.427 | 1.877 |
| 1.70 | 0.920 | 0.143 | 0.426 | 1.848 |
| 2.05 | 0.840 | 0.086 | 0.425 | 1.282 |
| 2.38 | 0.764 | 0.036 | 0.421 | 0.542 |
| 2.71 | 0.703 | 0.006 | 0.413 | 0.311 |

Hop 3 takes the ion from the site of atom 4 in cell [−1 0 0] to that of atom 2. At the highest image its neighbours are Si at 1.64, Re at 2.34, Re at 2.37, O at 2.37, O at 2.37, O at 2.39 Å. The tries that converged had saddles at 2.263, 2.262 and 2.262 eV.

| Path (Å) | x | y | z | Energy (eV) |
| --- | --- | --- | --- | --- |
| 0.00 | -0.304 | 0.691 | 0.591 | 0.180 |
| 0.36 | -0.294 | 0.662 | 0.605 | 0.495 |
| 0.72 | -0.265 | 0.638 | 0.623 | 1.367 |
| 1.08 | -0.230 | 0.622 | 0.642 | 2.075 |
| 1.44 | -0.192 | 0.615 | 0.662 | 2.262 |
| 1.80 | -0.144 | 0.624 | 0.682 | 2.039 |
| 2.17 | -0.092 | 0.642 | 0.701 | 1.350 |
| 2.51 | -0.040 | 0.666 | 0.718 | 0.578 |
| 2.85 | -0.005 | 0.693 | 0.732 | 0.312 |

Hop 4 takes the ion from the site of atom 13 in cell [0 −1 0] to that of atom 1. At the highest image its neighbours are Ti at 1.86, Re at 2.04, Re at 2.19, O at 2.29, O at 2.42, O at 2.53 Å. The tries that converged had saddles at 1.775, 1.775 and 1.775 eV.

| Path (Å) | x | y | z | Energy (eV) |
| --- | --- | --- | --- | --- |
| 0.00 | 0.006 | -0.315 | 0.088 | 0.000 |
| 0.32 | 0.039 | -0.259 | 0.095 | 0.199 |
| 0.66 | 0.090 | -0.185 | 0.099 | 0.913 |
| 0.99 | 0.145 | -0.109 | 0.100 | 1.614 |
| 1.32 | 0.199 | -0.033 | 0.101 | 1.773 |
| 1.66 | 0.234 | 0.044 | 0.101 | 1.775 |
| 2.08 | 0.262 | 0.141 | 0.100 | 1.365 |
| 2.50 | 0.289 | 0.237 | 0.097 | 0.367 |
| 2.91 | 0.321 | 0.315 | 0.088 | 0.001 |

Hop 5 takes the ion from the site of atom 13 in cell [0 0 0] to that of atom 1. At the highest image its neighbours are Re at 1.84, Ti at 2.08, O at 2.34, O at 2.36, O at 2.50, Re at 2.52 Å. The tries that converged had saddles at 2.232, 2.232 and 2.232 eV.

| Path (Å) | x | y | z | Energy (eV) |
| --- | --- | --- | --- | --- |
| 0.00 | 0.006 | 0.669 | 0.086 | 0.000 |
| 0.28 | 0.021 | 0.643 | 0.078 | 0.132 |
| 0.58 | 0.042 | 0.605 | 0.072 | 0.672 |
| 0.89 | 0.067 | 0.560 | 0.069 | 1.395 |
| 1.21 | 0.098 | 0.515 | 0.066 | 2.001 |
| 1.54 | 0.140 | 0.481 | 0.062 | 2.232 |
| 2.06 | 0.215 | 0.431 | 0.064 | 1.793 |
| 2.57 | 0.280 | 0.382 | 0.074 | 0.700 |
| 3.06 | 0.326 | 0.329 | 0.086 | 0.000 |

Hop 6 takes the ion from the site of atom 16 in cell [0 0 0] to that of atom 2. At the highest image its neighbours are O at 2.34, O at 2.34, Si at 2.37, O at 2.41, O at 2.41, Re at 2.49 Å.

| Path (Å) | x | y | z | Energy (eV) |
| --- | --- | --- | --- | --- |
| 0.00 | 0.000 | 0.316 | 0.590 | 0.180 |
| 0.40 | 0.000 | 0.355 | 0.604 | 0.490 |
| 0.78 | 0.000 | 0.408 | 0.621 | 1.629 |
| 1.15 | 0.000 | 0.461 | 0.639 | 3.348 |
| 1.53 | 0.000 | 0.512 | 0.659 | 4.346 |
| 1.92 | 0.000 | 0.558 | 0.680 | 3.294 |
| 2.31 | 0.000 | 0.608 | 0.701 | 1.510 |
| 2.69 | 0.000 | 0.655 | 0.720 | 0.534 |
| 3.07 | 0.000 | 0.688 | 0.734 | 0.311 |

Hop 7 takes the ion from the site of atom 8 in cell [0 −1 0] to that of atom 3. At the highest image its neighbours are Re at 1.79, Si at 2.19, O at 2.21, O at 2.26, Re at 2.37, O at 2.56 Å. The tries that converged had saddles at 3.664, 3.664 and 3.664 eV.

| Path (Å) | x | y | z | Energy (eV) |
| --- | --- | --- | --- | --- |
| 0.00 | 0.310 | -0.683 | 0.412 | 0.312 |
| 0.41 | 0.350 | -0.619 | 0.406 | 0.728 |
| 0.83 | 0.410 | -0.528 | 0.402 | 1.944 |
| 1.26 | 0.472 | -0.428 | 0.401 | 3.082 |
| 1.69 | 0.533 | -0.325 | 0.399 | 3.664 |
| 2.09 | 0.581 | -0.230 | 0.398 | 3.108 |
| 2.48 | 0.623 | -0.138 | 0.401 | 1.896 |
| 2.86 | 0.660 | -0.055 | 0.407 | 0.695 |
| 3.23 | 0.690 | 0.000 | 0.413 | 0.311 |

Hop 8 takes the ion from the site of atom 7 in cell [−1 0 0] to that of atom 2. At the highest image its neighbours are Re at 1.80, Si at 2.21, O at 2.22, O at 2.26, Re at 2.33, O at 2.57 Å. The tries that converged had saddles at 3.467, 3.467 and 3.467 eV.

| Path (Å) | x | y | z | Energy (eV) |
| --- | --- | --- | --- | --- |
| 0.00 | -0.687 | 0.307 | 0.736 | 0.180 |
| 0.33 | -0.640 | 0.334 | 0.731 | 0.403 |
| 0.67 | -0.570 | 0.379 | 0.728 | 1.268 |
| 1.01 | -0.493 | 0.429 | 0.727 | 2.249 |
| 1.36 | -0.410 | 0.482 | 0.728 | 3.087 |
| 1.74 | -0.321 | 0.536 | 0.727 | 3.467 |
| 2.24 | -0.205 | 0.593 | 0.724 | 2.673 |
| 2.74 | -0.091 | 0.645 | 0.729 | 1.018 |
| 3.25 | -0.001 | 0.691 | 0.736 | 0.180 |

Hop 9 takes the ion from the site of atom 4 in cell [0 −1 0] to that of atom 3. At the highest image its neighbours are Re at 1.82, Re at 2.32, Re at 2.32, O at 2.33, O at 2.33, O at 2.59 Å. The tries that converged had saddles at 4.060, 4.060 and 4.060 eV.

| Path (Å) | x | y | z | Energy (eV) |
| --- | --- | --- | --- | --- |
| 0.00 | 0.688 | -0.310 | 0.588 | 0.311 |
| 0.42 | 0.718 | -0.269 | 0.571 | 0.654 |
| 0.84 | 0.742 | -0.224 | 0.548 | 1.865 |
| 1.27 | 0.748 | -0.184 | 0.522 | 3.352 |
| 1.70 | 0.748 | -0.126 | 0.500 | 4.060 |
| 2.13 | 0.748 | -0.067 | 0.478 | 3.362 |
| 2.55 | 0.742 | -0.034 | 0.452 | 1.896 |
| 2.98 | 0.718 | -0.013 | 0.429 | 0.658 |
| 3.41 | 0.688 | -0.002 | 0.412 | 0.311 |

Hop 10 takes the ion from the site of atom 9 in cell [0 0 −1] to that of atom 1. At the highest image its neighbours are Ti at 1.72, O at 2.38, O at 2.38, Re at 2.54, Re at 2.54, O at 2.57 Å. The tries that converged had saddles at 2.786, 2.786 and 2.786 eV.

| Path (Å) | x | y | z | Energy (eV) |
| --- | --- | --- | --- | --- |
| 0.00 | 0.330 | 0.005 | -0.086 | 0.000 |
| 0.39 | 0.368 | 0.052 | -0.069 | 0.359 |
| 0.79 | 0.396 | 0.114 | -0.049 | 1.379 |
| 1.20 | 0.412 | 0.169 | -0.026 | 2.363 |
| 1.62 | 0.418 | 0.209 | 0.000 | 2.786 |
| 2.04 | 0.412 | 0.245 | 0.026 | 2.352 |
| 2.45 | 0.395 | 0.283 | 0.049 | 1.356 |
| 2.85 | 0.367 | 0.317 | 0.069 | 0.348 |
| 3.23 | 0.330 | 0.325 | 0.086 | 0.000 |

Hop 11 takes the ion from the site of atom 13 in cell [0 −1 0] to that of atom 11. At the highest image its neighbours are Re at 1.83, Re at 2.24, O at 2.35, O at 2.38, Re at 2.41, O at 2.55 Å. The tries that converged had saddles at 3.456, 3.457 and 3.456 eV.

| Path (Å) | x | y | z | Energy (eV) |
| --- | --- | --- | --- | --- |
| 0.00 | 0.001 | -0.328 | 0.086 | 0.180 |
| 0.43 | 0.012 | -0.277 | 0.104 | 0.507 |
| 0.86 | 0.034 | -0.221 | 0.127 | 1.502 |
| 1.29 | 0.074 | -0.167 | 0.151 | 2.799 |
| 1.71 | 0.136 | -0.104 | 0.171 | 3.456 |
| 2.17 | 0.192 | -0.048 | 0.195 | 2.876 |
| 2.61 | 0.228 | -0.022 | 0.223 | 1.619 |
| 3.05 | 0.270 | -0.007 | 0.248 | 0.365 |
| 3.49 | 0.309 | 0.000 | 0.265 | 0.000 |

Hop 12 takes the ion from the site of atom 6 in cell [0 0 −1] to that of atom 1. At the highest image its neighbours are Ti at 2.00, Ti at 2.00, O at 2.44, O at 2.44, O at 2.44, O at 2.44 Å. The tries that converged had saddles at 3.106, 3.107 and 3.106 eV.

| Path (Å) | x | y | z | Energy (eV) |
| --- | --- | --- | --- | --- |
| 0.00 | 0.671 | 0.671 | -0.087 | 0.000 |
| 0.34 | 0.636 | 0.635 | -0.075 | 0.220 |
| 0.68 | 0.598 | 0.597 | -0.060 | 0.775 |
| 1.02 | 0.562 | 0.561 | -0.042 | 1.572 |
| 1.35 | 0.533 | 0.532 | -0.021 | 2.531 |
| 1.69 | 0.500 | 0.500 | 0.000 | 3.106 |
| 2.24 | 0.450 | 0.450 | 0.034 | 1.927 |
| 2.79 | 0.392 | 0.391 | 0.064 | 0.572 |
| 3.34 | 0.329 | 0.328 | 0.087 | 0.000 |

Hop 13 takes the ion from the site of atom 5 in cell [0 0 0] to that of atom 1. At the highest image its neighbours are Re at 1.77, Re at 1.77, O at 2.41, O at 2.41, O at 2.48, O at 2.48 Å. The tries that converged had saddles at 3.975, 3.975 and 3.975 eV.

| Path (Å) | x | y | z | Energy (eV) |
| --- | --- | --- | --- | --- |
| 0.00 | 0.691 | 0.690 | 0.263 | 0.000 |
| 0.48 | 0.677 | 0.677 | 0.245 | 0.661 |
| 0.96 | 0.631 | 0.631 | 0.223 | 2.208 |
| 1.45 | 0.578 | 0.578 | 0.198 | 3.383 |
| 1.96 | 0.511 | 0.511 | 0.170 | 3.975 |
| 2.41 | 0.448 | 0.447 | 0.147 | 3.409 |
| 2.86 | 0.389 | 0.389 | 0.125 | 2.334 |
| 3.32 | 0.342 | 0.342 | 0.104 | 0.817 |
| 3.77 | 0.327 | 0.326 | 0.088 | 0.180 |

Hop 14 takes the ion from the site of atom 10 in cell [0 0 0] to that of atom 3. At the highest image its neighbours are Re at 1.75, Re at 1.75, O at 2.42, O at 2.42, O at 2.42, O at 2.42 Å.

| Path (Å) | x | y | z | Energy (eV) |
| --- | --- | --- | --- | --- |
| 0.00 | 0.309 | 0.000 | 0.587 | 0.311 |
| 0.47 | 0.327 | 0.000 | 0.572 | 0.903 |
| 0.95 | 0.378 | 0.000 | 0.551 | 2.698 |
| 1.44 | 0.435 | 0.000 | 0.527 | 4.029 |
| 1.93 | 0.500 | 0.000 | 0.500 | 4.797 |
| 2.41 | 0.564 | 0.000 | 0.474 | 4.042 |
| 2.89 | 0.621 | 0.000 | 0.450 | 2.720 |
| 3.37 | 0.671 | 0.000 | 0.429 | 0.979 |
| 3.85 | 0.692 | 0.000 | 0.414 | 0.311 |

Hop 15 takes the ion from the site of atom 16 in cell [0 1 0] to that of atom 2. At the highest image its neighbours are O at 1.42, Si at 1.67, O at 2.04, O at 2.40, O at 2.50, O at 2.58 Å.

| Path (Å) | x | y | z | Energy (eV) |
| --- | --- | --- | --- | --- |
| 0.00 | 0.000 | 1.326 | 0.586 | 0.180 |
| 0.73 | -0.086 | 1.290 | 0.599 | 2.621 |
| 1.46 | -0.167 | 1.212 | 0.614 | 6.447 |
| 2.18 | -0.225 | 1.092 | 0.630 | 7.896 |
| 2.90 | -0.238 | 0.984 | 0.665 | 9.376 |
| 3.61 | -0.194 | 0.881 | 0.679 | 9.543 |
| 4.48 | -0.123 | 0.777 | 0.697 | 7.964 |
| 5.34 | -0.048 | 0.722 | 0.722 | 2.296 |
| 6.19 | 0.001 | 0.679 | 0.737 | 0.311 |

A hop's forward barrier is its saddle less its start, and its backward one the saddle less its end. The last column is the furthest that any other atom ends from where it began, which is large when the hop rearranges its surroundings.

| Hop | Length (Å) | Start (eV) | Saddle (eV) | End (eV) | Forward (eV) | Back (eV) | Steps | Others move (Å) |
| --- | --- | --- | --- | --- | --- | --- | --- | --- |
| 1 | 2.46 | 0.179 | 1.481 | 0.180 | 1.302 | 1.301 | 61 | 0.25 |
| 2 | 2.49 | 0.311 | 1.877 | 0.311 | 1.566 | 1.566 | 52 | 0.22 |
| 3 | 2.50 | 0.180 | 2.262 | 0.312 | 2.082 | 1.950 | 52 | 0.24 |
| 4 | 2.62 | 0.000 | 1.775 | 0.001 | 1.775 | 1.774 | 89 | 0.11 |
| 5 | 2.70 | 0.000 | 2.232 | 0.000 | 2.232 | 2.232 | 64 | 0.08 |
| 6 | 2.70 | 0.180 | 4.346 | 0.311 | 4.166 | 4.035 | 61 | 0.17 |
| 7 | 2.76 | 0.312 | 3.664 | 0.311 | 3.352 | 3.353 | 73 | 0.16 |
| 8 | 2.78 | 0.180 | 3.467 | 0.180 | 3.287 | 3.287 | 84 | 0.19 |
| 9 | 2.81 | 0.311 | 4.060 | 0.311 | 3.749 | 3.749 | 71 | 0.16 |
| 10 | 2.83 | 0.000 | 2.786 | 0.000 | 2.785 | 2.785 | 52 | 0.11 |
| 11 | 2.86 | 0.180 | 3.456 | 0.000 | 3.276 | 3.456 | 74 | 0.18 |
| 12 | 2.88 | 0.000 | 3.106 | 0.000 | 3.106 | 3.106 | 74 | 0.09 |
| 13 | 2.98 | 0.000 | 3.975 | 0.180 | 3.975 | 3.795 | 81 | 0.19 |
| 14 | 2.99 | 0.311 | 4.797 | 0.311 | 4.485 | 4.486 | 68 | 0.16 |
| 15 | 3.51 | 0.180 | 9.543 | 0.311 | 9.363 | 9.232 | 190 | 0.34 |

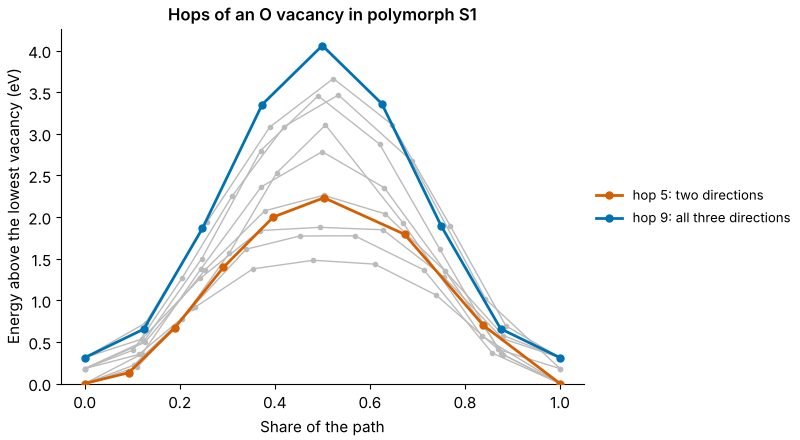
The energy along the ten lowest hops of an O vacancy in polymorph S1, and 1 more that opens a way across, with a point for each image of the band. The coloured ones are those that first open a way across the crystal.

The ends also give a vacancy's energy on each kind of site. Where the lowest and highest differ, the vacancy can relax in more than one way.

| Atoms | Lowest end (eV) | Highest end (eV) |
| --- | --- | --- |
| 1, 6, 9, 13, 15 and 17 | 0.000 | 0.001 |
| 2, 5, 7, 11, 14 and 18 | 0.179 | 0.180 |
| 3, 4, 8, 10, 12 and 16 | 0.311 | 0.312 |

An easy hop may only rattle a vacancy between two sites. So the hops and their copies under the symmetry were added in order of their saddles, until they joined a site to its own image in another cell. That saddle, measured from the lowest vacancy, is the barrier to crossing the crystal.

| Crosses | Barrier (eV) | Set by hop |
| --- | --- | --- |
| within the (0 0 1) planes | 2.232 | 5 |
| in all three directions | 4.060 | 9 |

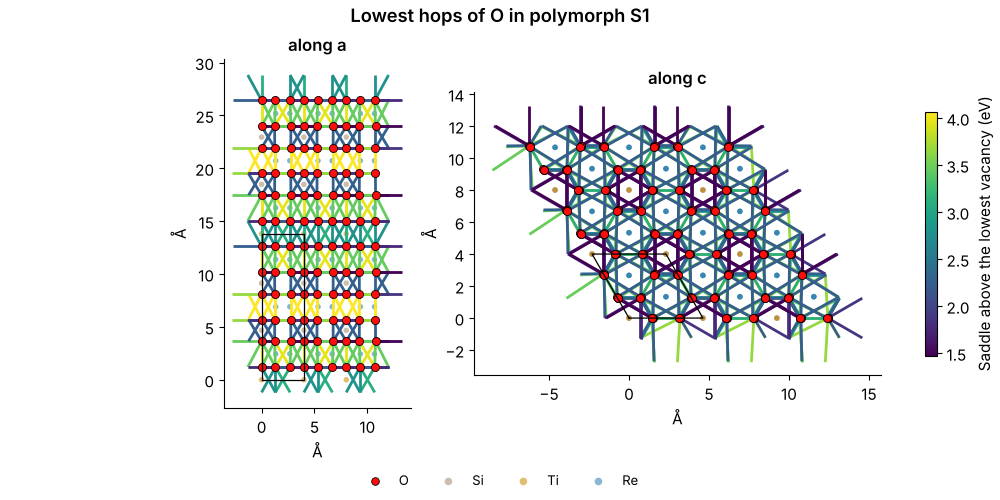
The O sites of polymorph S1 (outlined) and the hops between them whose saddles lie at most 4.06 eV above the lowest vacancy, drawn as straight lines and coloured by that height. They cross the crystal in all three directions. The black outline is the smallest cell (a, b, c = 4.62, 4.62, 13.81 Å; α, β, γ = 90°, 90°, 120°), whose axes needn't be the conventional cell's. Hops that overlap in projection may lie at different depths.

A vacancy's strain and charge reach its images, so the limiting hops were found again in 4×4×2 cells (864 sites, 16.0 Å wide). The largest of the changes in a hop's forward barrier, its backward barrier and its saddle's height above the band's lowest point is taken as the error, or 0.01 eV if it's less.

| Hop | The band's energies in the larger box (eV) | Forward and back there (eV) | In the first box (eV) |
| --- | --- | --- | --- |
| 5 | 0.000, 0.556, 1.763, 2.311, 2.122, 1.619, 0.920, 0.230, -0.004 | 2.311, 2.314 | 2.232, 2.232 |
| 9 | 0.000, 0.668, 2.698, 3.857, 3.297, 2.102, 0.849, 0.159, -0.001 | 3.857, 3.858 | 3.749, 3.749 |

An O vacancy crosses the crystal within the (0 0 1) planes over 2.23 ± 0.08 eV and in all three directions over 4.06 ± 0.11 eV. The error is the change in the limiting hop's own barrier in a larger box,
  though a way in more directions may need an earlier row's hop too, and share its error. It leaves out any change in that hop's height above the lowest vacancy, and the potential's own error.

With no vacancies put in, no diffusion of O through the framework was resolved in 40 ps at up to 2425 K.

No run with vacancies was made.


